# Raman spectra of a single crystal: MgHg2B12O21, polymorph F1

The nominal charges in MgHg2B12O21 are Mg +2, Hg +2, B +3 and O -2.

The state of this polymorph that was run is F1-1.

The modes are from r²SCAN+rVV10, and the response to a field from r²SCAN, in our DFT code.

A single crystal shows a mode's Raman tensor entry by entry. With the laser polarised along i and the analyser along j, a line's area goes as the square of the entry ij, summed over a degenerate mode's partners, times (ν₀ − ν)⁴ (n + 1)/ν, as in a powder. The tensors are those calculated for the Raman spectrum, in the Cartesian axes of the relaxed cell, and are printed in its log.

The largest area is that of the mode at 52 cm⁻¹ (A) in the geometry zz, where the squared entry is 0.1141 Å⁴/amu. With that as 100, at 532 nm and 300 K, the areas are:

| cm⁻¹ | Symmetry | xx | yy | zz | yz | xz | xy |
| --- | --- | --- | --- | --- | --- | --- | --- |
| 51.7 | A | 0.3 | 1.3 | 100.0 | 2.7 | 14.2 | 2.1 |
| 56.4 | A | 0.1 | 0.9 | 22.0 | 0.1 | 3.3 | 10.4 |
| 69.1 | A | 9.8 | 11.7 | 15.3 | 14.2 | 0.0 | 0.2 |
| 77.5 | A | 5.4 | 24.4 | 22.0 | 0.0 | 0.8 | 0.3 |
| 82.7 | A | 1.4 | 24.3 | 4.0 | 0.1 | 0.3 | 0.4 |
| 89.5 | A | 0.5 | 4.3 | 22.3 | 0.2 | 0.1 | 0.3 |
| 100.2 | A | 0.3 | 9.5 | 0.6 | 1.2 | 0.0 | 0.0 |
| 101.9 | A | 19.2 | 5.2 | 9.8 | 0.2 | 0.2 | 0.0 |
| 126.0 | A | 0.4 | 0.8 | 1.0 | 0.5 | 0.0 | 1.2 |
| 133.5 | A | 4.4 | 1.3 | 7.2 | 2.1 | 2.8 | 1.3 |
| 134.7 | A | 4.1 | 0.8 | 0.4 | 1.3 | 0.0 | 0.0 |
| 139.2 | A | 13.3 | 3.4 | 16.0 | 0.0 | 3.0 | 0.6 |
| 151.7 | A | 11.1 | 0.5 | 7.9 | 0.0 | 0.0 | 6.3 |
| 158.8 | A | 0.0 | 0.0 | 2.7 | 0.0 | 1.3 | 0.0 |
| 172.6 | A | 6.0 | 0.0 | 1.7 | 0.4 | 0.8 | 0.2 |
| 183.1 | A | 1.4 | 3.0 | 0.2 | 2.0 | 0.0 | 1.9 |
| 188.1 | A | 9.9 | 3.4 | 5.7 | 0.0 | 0.3 | 0.1 |
| 193.6 | A | 23.9 | 7.6 | 5.6 | 2.7 | 0.4 | 5.6 |
| 196.5 | A | 5.5 | 0.4 | 2.4 | 0.3 | 0.5 | 0.8 |
| 213.6 | A | 0.4 | 9.2 | 0.9 | 4.6 | 2.1 | 0.0 |
| 221.1 | A | 9.7 | 22.9 | 22.4 | 0.2 | 0.2 | 0.4 |
| 235.0 | A | 0.5 | 0.1 | 0.5 | 2.7 | 0.6 | 0.1 |
| 239.1 | A | 0.8 | 1.8 | 3.7 | 1.6 | 0.0 | 0.0 |
| 246.2 | A | 5.2 | 3.1 | 0.2 | 0.1 | 0.0 | 1.2 |
| 267.1 | A | 0.0 | 1.4 | 0.0 | 0.4 | 0.3 | 1.1 |
| 279.3 | A | 0.2 | 2.3 | 2.0 | 0.3 | 0.1 | 0.3 |
| 286.2 | A | 9.9 | 20.2 | 2.1 | 1.1 | 0.0 | 1.4 |
| 301.5 | A | 0.7 | 1.3 | 4.1 | 1.0 | 0.0 | 0.2 |
| 311.1 | A | 1.2 | 1.5 | 2.0 | 0.1 | 1.8 | 0.3 |
| 320.4 | A | 0.6 | 0.2 | 4.4 | 0.0 | 0.2 | 0.1 |
| 330.7 | A | 0.7 | 1.8 | 1.0 | 0.0 | 0.0 | 0.0 |
| 348.0 | A | 0.0 | 0.9 | 1.0 | 0.8 | 0.1 | 0.0 |
| 349.3 | A | 8.8 | 7.6 | 8.9 | 0.4 | 0.0 | 0.0 |
| 354.3 | A | 0.0 | 0.2 | 0.0 | 0.3 | 0.0 | 0.5 |
| 376.9 | A | 1.5 | 10.7 | 1.8 | 0.0 | 0.4 | 0.1 |
| 393.3 | A | 0.5 | 2.1 | 3.6 | 0.3 | 0.7 | 0.2 |
| 407.1 | A | 6.7 | 0.1 | 0.0 | 0.1 | 1.0 | 0.0 |
| 420.6 | A | 0.6 | 0.0 | 1.4 | 0.3 | 0.0 | 0.0 |
| 425.3 | A | 1.0 | 1.3 | 1.4 | 0.1 | 0.4 | 0.3 |
| 429.1 | A | 3.1 | 11.8 | 9.3 | 0.0 | 0.1 | 0.0 |
| 457.9 | A | 2.3 | 7.0 | 5.0 | 1.9 | 0.1 | 0.3 |
| 465.6 | A | 3.9 | 3.9 | 2.2 | 0.1 | 0.0 | 0.8 |
| 480.0 | A | 0.2 | 0.1 | 0.1 | 2.1 | 0.2 | 0.1 |
| 497.0 | A | 0.9 | 3.3 | 0.4 | 1.5 | 0.1 | 0.0 |
| 505.6 | A | 0.4 | 4.2 | 2.0 | 0.1 | 0.1 | 0.0 |
| 523.2 | A | 1.3 | 5.2 | 6.4 | 0.2 | 0.2 | 0.0 |
| 527.8 | A | 1.5 | 0.3 | 0.0 | 0.0 | 0.1 | 0.0 |
| 550.3 | A | 14.8 | 13.1 | 4.6 | 2.2 | 0.3 | 0.0 |
| 564.0 | A | 0.2 | 0.0 | 0.0 | 0.2 | 0.0 | 0.0 |
| 574.2 | A | 0.1 | 3.1 | 1.8 | 0.1 | 0.0 | 0.0 |
| 594.6 | A | 13.0 | 11.7 | 14.3 | 5.3 | 0.7 | 2.0 |
| 599.9 | A | 1.4 | 0.0 | 0.5 | 0.3 | 1.9 | 0.1 |
| 608.9 | A | 1.4 | 0.6 | 0.1 | 0.1 | 0.1 | 0.1 |
| 622.5 | A | 6.4 | 7.6 | 0.0 | 1.0 | 0.5 | 1.0 |
| 637.6 | A | 1.2 | 3.0 | 0.8 | 0.2 | 0.1 | 0.1 |
| 647.0 | A | 0.1 | 0.6 | 2.0 | 0.4 | 0.0 | 0.1 |
| 653.2 | A | 0.9 | 1.3 | 4.1 | 3.2 | 1.1 | 0.0 |
| 663.7 | A | 6.3 | 2.8 | 10.8 | 5.0 | 3.1 | 1.3 |
| 668.3 | A | 0.3 | 0.3 | 0.6 | 0.3 | 0.6 | 1.5 |
| 676.3 | A | 0.6 | 0.0 | 0.0 | 0.6 | 0.7 | 1.1 |
| 680.2 | A | 1.1 | 0.0 | 3.1 | 0.3 | 0.2 | 0.3 |
| 688.6 | A | 1.7 | 2.0 | 3.7 | 1.5 | 0.5 | 0.7 |
| 702.9 | A | 0.2 | 0.2 | 1.4 | 0.5 | 0.1 | 0.1 |
| 708.3 | A | 5.4 | 5.4 | 11.8 | 0.8 | 0.3 | 0.0 |
| 723.0 | A | 2.2 | 0.0 | 0.5 | 0.0 | 0.1 | 0.2 |
| 725.6 | A | 3.1 | 0.3 | 5.1 | 0.1 | 0.5 | 0.4 |
| 739.4 | A | 1.0 | 2.4 | 0.0 | 0.2 | 0.4 | 0.2 |
| 763.8 | A | 3.2 | 2.4 | 0.4 | 0.0 | 0.0 | 0.1 |
| 775.4 | A | 1.3 | 1.0 | 1.2 | 1.6 | 0.3 | 0.0 |
| 806.3 | A | 0.0 | 0.6 | 0.4 | 0.0 | 0.2 | 0.5 |
| 827.1 | A | 2.2 | 2.1 | 0.5 | 0.2 | 1.3 | 0.2 |
| 831.5 | A | 0.7 | 0.0 | 0.7 | 0.7 | 0.0 | 0.5 |
| 856.5 | A | 0.3 | 0.8 | 0.0 | 0.3 | 0.4 | 0.7 |
| 875.4 | A | 0.0 | 0.0 | 0.7 | 0.1 | 2.0 | 1.5 |
| 897.9 | A | 0.1 | 2.5 | 0.1 | 0.1 | 0.0 | 0.3 |
| 914.2 | A | 0.7 | 7.7 | 0.9 | 0.1 | 0.7 | 0.3 |
| 921.0 | A | 0.4 | 0.4 | 2.7 | 0.3 | 1.7 | 0.0 |
| 930.7 | A | 2.2 | 4.9 | 1.6 | 0.3 | 0.0 | 0.1 |
| 959.0 | A | 0.7 | 0.4 | 1.0 | 0.0 | 0.1 | 0.0 |
| 1001.6 | A | 0.1 | 1.7 | 3.9 | 0.4 | 0.2 | 0.6 |
| 1012.8 | A | 0.3 | 0.6 | 0.4 | 0.2 | 0.2 | 0.0 |
| 1042.5 | A | 0.1 | 0.4 | 0.0 | 0.5 | 0.5 | 0.0 |
| 1073.3 | A | 7.5 | 0.1 | 0.0 | 0.3 | 1.1 | 0.1 |
| 1087.2 | A | 5.6 | 1.0 | 0.6 | 3.3 | 0.4 | 0.6 |
| 1098.6 | A | 1.7 | 1.1 | 0.0 | 1.6 | 0.1 | 0.5 |
| 1134.3 | A | 0.1 | 1.4 | 0.5 | 0.0 | 0.0 | 0.0 |
| 1163.0 | A | 0.2 | 0.4 | 1.3 | 1.2 | 0.3 | 0.0 |
| 1174.0 | A | 5.2 | 3.5 | 0.6 | 3.8 | 2.1 | 1.7 |
| 1241.0 | A | 0.0 | 1.5 | 0.1 | 0.6 | 0.0 | 0.2 |
| 1273.2 | A | 0.9 | 0.1 | 0.2 | 0.1 | 0.2 | 0.9 |
| 1278.4 | A | 8.5 | 0.0 | 12.0 | 0.2 | 0.4 | 0.0 |
| 1311.2 | A | 0.8 | 1.6 | 1.4 | 7.6 | 0.0 | 0.4 |
| 1322.6 | A | 0.4 | 0.6 | 0.1 | 0.4 | 0.3 | 0.0 |
| 1339.7 | A | 2.4 | 0.8 | 0.5 | 1.8 | 0.8 | 4.3 |
| 1348.7 | A | 0.1 | 2.7 | 1.3 | 0.0 | 3.4 | 0.4 |
| 1371.2 | A | 0.2 | 5.7 | 0.5 | 0.0 | 0.6 | 2.8 |
| 1381.9 | A | 0.5 | 0.1 | 3.4 | 0.1 | 0.2 | 0.1 |
| 1395.6 | A | 0.0 | 0.1 | 9.2 | 0.0 | 0.9 | 0.0 |
| 1402.4 | A | 1.4 | 0.0 | 0.4 | 0.1 | 0.0 | 0.0 |
| 1406.6 | A | 0.5 | 0.5 | 1.9 | 1.9 | 0.2 | 1.6 |
| 1428.2 | A | 4.2 | 2.5 | 5.5 | 1.3 | 0.2 | 0.0 |
| 1445.1 | A | 0.2 | 0.5 | 0.2 | 0.0 | 1.8 | 1.3 |
| 1464.3 | A | 2.7 | 5.0 | 0.3 | 0.7 | 0.3 | 2.1 |
| 1489.7 | A | 1.3 | 4.2 | 1.7 | 1.4 | 0.7 | 0.3 |
| 1505.3 | A | 0.1 | 1.5 | 9.3 | 1.0 | 1.4 | 0.0 |

The polar modes' values are for transverse waves, and a geometry that makes a longitudinal or an oblique wave would shift them.

The Raman tensors are static ones, which hold for a laser well below the crystal's electronic transitions. On its k-mesh, r²SCAN+rVV10 gives 2.74 eV for both the gap and the smallest direct gap. The r²SCAN run for the field gives a gap of 2.77 eV on its own mesh. HSE06 gives 3.96 eV, on the mesh of its run in a field. The laser's 2.33 eV is 0.41 eV below the smallest calculated gap, where the approach to resonance can already strengthen some lines more than others.

These gaps are only a guide to where absorption starts, since semilocal functionals tend to make gaps too small, a k-mesh can miss the band edges, and excitons are left out. The modes' frequencies and symmetries don't depend on the laser, but the strengths are those of scattering far from resonance, and a spectrum measured with this laser may have different ones.

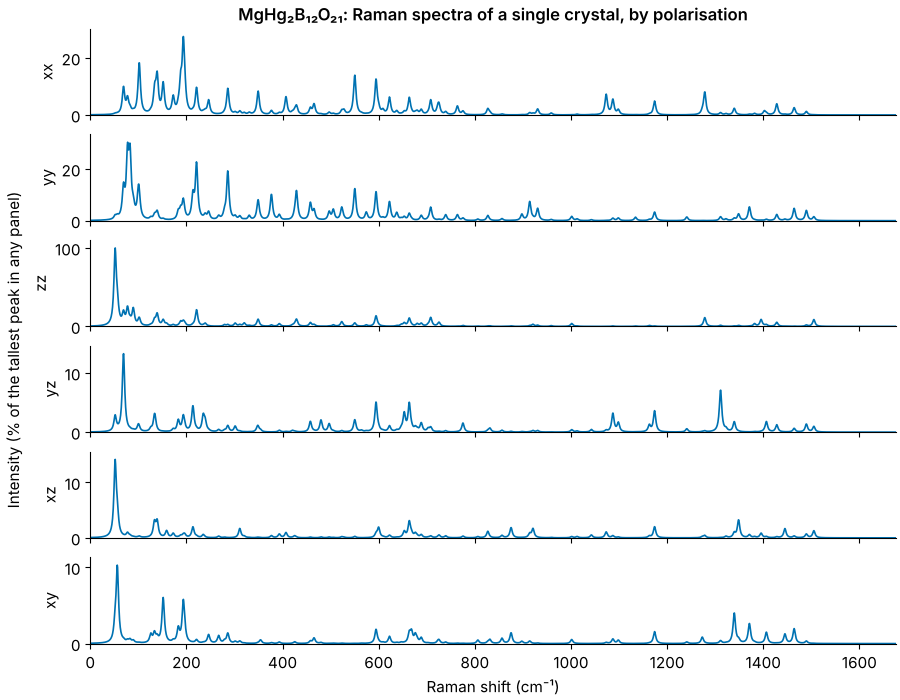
The Raman spectra of a single crystal of polymorph F1 of MgHg2B12O21 at 532 nm and 300 K, with resonance left out. Each panel's two letters are the Cartesian axes along which the incoming and the scattered light are polarised, and each has its own scale. Lines are drawn 6 cm⁻¹ wide.
